# Thermoelectric transport: SrLi2ThO4, polymorph F1

The bands are VASP's, in r²SCAN, with a Hubbard U where the polymorph has one.

The nominal charges in SrLi2ThO4 are Sr +2, Li +1, Th +4 and O -2.

## Thermoelectric transport in SrLi2ThO4 (F1)

The values are those of state F1-1, which stands for the polymorph. The bands, and any rates of scattering, are those of the calculation of the carriers.

### From the bands alone

The Seebeck coefficient S is the mean entropy that a carrier takes with it, over its charge. It depends on how the time between collisions changes with energy, and not on its size, so with few carriers, all of one kind, the bands nearly settle it. Rigid bands are filled to each doping. Two simple models show how much it hangs on the scattering: one time for all carriers, and a rate in proportion to the density of states, as sound waves give. σ/τ is the conductivity for each second of that one time. A mean S is tr(σS)/tr σ, in which each direction counts by its conductivity, so off-diagonal terms can put it outside the three entries shown. The second model's rate can turn the sign of S, which is that model's doing and no prediction. Where heat excites about as many carriers as the doping gives, electrons and holes cancel in S, which then hangs on the gap and on the ratio of their times.

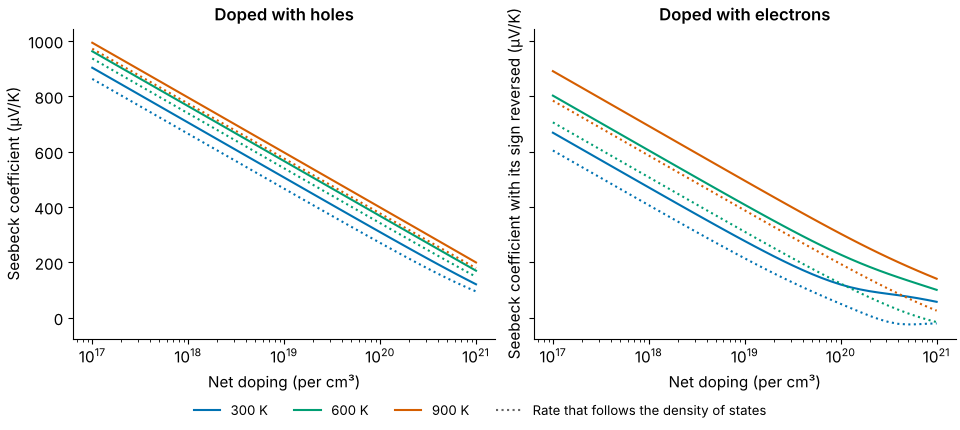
The Seebeck coefficient of SrLi2ThO4 (F1) from its bands alone, for grains side by side. Solid lines give every carrier the same time between collisions, and dotted ones a rate of scattering in proportion to the density of states.

With holes, BoltzTraP2's sums give the following, with S in μV/K:

| T (K) | Net doping per cm³ | Fermi level into the band (eV) | S xx | S yy | S zz | Mean S | Mean S in the second model | σ/τ (S/(m s)) |
| --- | --- | --- | --- | --- | --- | --- | --- | --- |
| 300 | 10¹⁷ | −0.216 | +904 | +879 | +909 | +903 | +863 | 1.14×10¹⁵ |
| 300 | 3×10¹⁷ | −0.188 | +809 | +784 | +815 | +808 | +768 | 3.42×10¹⁵ |
| 300 | 10¹⁸ | −0.157 | +706 | +680 | +711 | +705 | +664 | 1.14×10¹⁶ |
| 300 | 3×10¹⁸ | −0.128 | +611 | +586 | +617 | +610 | +570 | 3.42×10¹⁶ |
| 300 | 10¹⁹ | −0.097 | +508 | +482 | +513 | +506 | +466 | 1.14×10¹⁷ |
| 300 | 3×10¹⁹ | −0.068 | +413 | +388 | +419 | +412 | +372 | 3.40×10¹⁷ |
| 300 | 10²⁰ | −0.036 | +310 | +284 | +316 | +309 | +270 | 1.12×10¹⁸ |
| 300 | 3×10²⁰ | −0.003 | +219 | +191 | +222 | +217 | +181 | 3.23×10¹⁸ |
| 300 | 10²¹ | +0.042 | +124 | +96 | +119 | +121 | +95 | 9.52×10¹⁸ |
| 600 | 10¹⁷ | −0.485 | +979 | +956 | +990 | +962 | +936 | 8.01×10¹⁴ |
| 600 | 3×10¹⁷ | −0.428 | +885 | +861 | +896 | +868 | +842 | 2.40×10¹⁵ |
| 600 | 10¹⁸ | −0.366 | +781 | +758 | +792 | +764 | +738 | 8.00×10¹⁵ |
| 600 | 3×10¹⁸ | −0.309 | +686 | +663 | +698 | +669 | +643 | 2.40×10¹⁶ |
| 600 | 10¹⁹ | −0.247 | +583 | +559 | +594 | +566 | +540 | 7.99×10¹⁶ |
| 600 | 3×10¹⁹ | −0.190 | +488 | +465 | +499 | +471 | +445 | 2.39×10¹⁷ |
| 600 | 10²⁰ | −0.126 | +385 | +361 | +396 | +367 | +342 | 7.90×10¹⁷ |
| 600 | 3×10²⁰ | −0.067 | +292 | +268 | +303 | +273 | +248 | 2.31×10¹⁸ |
| 600 | 10²¹ | +0.007 | +193 | +171 | +207 | +170 | +148 | 7.04×10¹⁸ |
| 900 | 10¹⁷ | −0.772 | +1021 | +1000 | +1042 | +993 | +972 | 5.93×10¹⁴ |
| 900 | 3×10¹⁷ | −0.687 | +927 | +905 | +948 | +899 | +877 | 1.78×10¹⁵ |
| 900 | 10¹⁸ | −0.594 | +823 | +802 | +844 | +795 | +773 | 5.93×10¹⁵ |
| 900 | 3×10¹⁸ | −0.509 | +729 | +707 | +750 | +701 | +679 | 1.78×10¹⁶ |
| 900 | 10¹⁹ | −0.415 | +625 | +604 | +646 | +597 | +575 | 5.92×10¹⁶ |
| 900 | 3×10¹⁹ | −0.330 | +530 | +509 | +551 | +502 | +480 | 1.77×10¹⁷ |
| 900 | 10²⁰ | −0.235 | +427 | +405 | +448 | +398 | +377 | 5.86×10¹⁷ |
| 900 | 3×10²⁰ | −0.147 | +333 | +311 | +354 | +304 | +282 | 1.72×10¹⁸ |
| 900 | 10²¹ | −0.044 | +231 | +210 | +254 | +199 | +179 | 5.33×10¹⁸ |

With four different tenths of the k-points left out of the fit, the mean S at 300 K and 10¹⁹ holes per cm³ is +506.2, +506.1, +505.9 and +506.2.

With electrons, BoltzTraP2's sums give the following, with S in μV/K:

| T (K) | Net doping per cm³ | Fermi level into the band (eV) | S xx | S yy | S zz | Mean S | Mean S in the second model | σ/τ (S/(m s)) |
| --- | --- | --- | --- | --- | --- | --- | --- | --- |
| 300 | 10¹⁷ | −0.136 | −666 | −669 | −669 | −668 | −604 | 3.26×10¹⁵ |
| 300 | 3×10¹⁷ | −0.107 | −571 | −574 | −575 | −574 | −509 | 9.77×10¹⁵ |
| 300 | 10¹⁸ | −0.076 | −468 | −471 | −471 | −470 | −406 | 3.25×10¹⁶ |
| 300 | 3×10¹⁸ | −0.047 | −374 | −377 | −378 | −377 | −313 | 9.73×10¹⁶ |
| 300 | 10¹⁹ | −0.012 | −274 | −277 | −278 | −277 | −214 | 3.21×10¹⁷ |
| 300 | 3×10¹⁹ | +0.024 | −189 | −192 | −194 | −192 | −131 | 9.36×10¹⁷ |
| 300 | 10²⁰ | +0.079 | −116 | −118 | −123 | −120 | −50 | 2.83×10¹⁸ |
| 300 | 3×10²⁰ | +0.143 | −82 | −82 | −93 | −87 | +14 | 6.74×10¹⁸ |
| 300 | 10²¹ | +0.222 | −55 | −49 | −62 | −57 | +21 | 1.51×10¹⁹ |
| 600 | 10¹⁷ | −0.347 | −797 | −797 | −809 | −802 | −706 | 2.23×10¹⁵ |
| 600 | 3×10¹⁷ | −0.290 | −703 | −702 | −715 | −708 | −611 | 6.70×10¹⁵ |
| 600 | 10¹⁸ | −0.228 | −599 | −598 | −611 | −604 | −507 | 2.23×10¹⁶ |
| 600 | 3×10¹⁸ | −0.171 | −505 | −504 | −517 | −510 | −413 | 6.68×10¹⁶ |
| 600 | 10¹⁹ | −0.107 | −403 | −402 | −415 | −408 | −310 | 2.21×10¹⁷ |
| 600 | 3×10¹⁹ | −0.048 | −312 | −311 | −325 | −318 | −219 | 6.45×10¹⁷ |
| 600 | 10²⁰ | +0.022 | −223 | −220 | −236 | −228 | −123 | 1.99×10¹⁸ |
| 600 | 3×10²⁰ | +0.095 | −156 | −151 | −169 | −161 | −46 | 5.02×10¹⁸ |
| 600 | 10²¹ | +0.187 | −98 | −88 | −108 | −100 | +16 | 1.18×10¹⁹ |
| 900 | 10¹⁷ | −0.608 | −887 | −879 | −902 | −891 | −784 | 1.36×10¹⁵ |
| 900 | 3×10¹⁷ | −0.523 | −792 | −785 | −808 | −796 | −689 | 4.09×10¹⁵ |
| 900 | 10¹⁸ | −0.429 | −688 | −681 | −704 | −692 | −586 | 1.36×10¹⁶ |
| 900 | 3×10¹⁸ | −0.344 | −594 | −586 | −610 | −598 | −491 | 4.08×10¹⁶ |
| 900 | 10¹⁹ | −0.250 | −491 | −483 | −506 | −495 | −388 | 1.35×10¹⁷ |
| 900 | 3×10¹⁹ | −0.164 | −398 | −390 | −413 | −402 | −294 | 4.01×10¹⁷ |
| 900 | 10²⁰ | −0.068 | −299 | −291 | −315 | −303 | −194 | 1.28×10¹⁸ |
| 900 | 3×10²⁰ | +0.025 | −217 | −207 | −232 | −220 | −108 | 3.46×10¹⁸ |
| 900 | 10²¹ | +0.138 | −139 | −125 | −154 | −141 | −25 | 8.93×10¹⁸ |

With four different tenths of the k-points left out of the fit, the mean S at 300 K and 10¹⁹ electrons per cm³ is −276.9, −276.7, −276.7 and −276.8.

### With calculated scattering

The power factor S²σ needs the time between collisions, which the calculation of the mobility gave state by state. The figure of merit is zT = S²σT/(κₑ + κₗ), where κₑ is the heat that the carriers conduct and κₗ the lattice's. The means are for grains side by side, which is the most that a polycrystal can conduct. In their Seebeck coefficient each direction counts by its conductivity, whereas AMSET's printout, shown with the mobility, has the plain mean. By convention here, the highest power factor is sought only where the Seebeck coefficient is at least 100 μV/K in size, and the highest zT at any doping. L = κₑ/σT is the Lorenz number, which tends to π²k²/3e² in a metal. The lattice's conductivity is the polymorph's mean from its phonons in the learned potential, with that calculation's limits, which grow when it is hot: 3.3 W/(m K) at 300 K, 2.0 W/(m K) at 600 K and 1.6 W/(m K) at 900 K.

With holes at 300 K, the tensors that AMSET returned give:

| Holes per cm³ | σ (S/cm) | S (μV/K) | S²σ (μW/(cm K²)) | κₑ (W/(m K)) | L (10⁻⁸ V²/K²) | zT |
| --- | --- | --- | --- | --- | --- | --- |
| 3×10¹⁷ | 0.279 | +764 | 0.163 | 4.81×10⁻⁵ | 0.57 | 0.0015 |
| 10¹⁸ | 0.891 | +661 | 0.390 | 1.54×10⁻⁴ | 0.58 | 0.0036 |
| 3×10¹⁸ | 2.50 | +569 | 0.809 | 4.38×10⁻⁴ | 0.58 | 0.0075 |
| 10¹⁹ | 7.46 | +467 | 1.63 | 0.00135 | 0.60 | 0.015 |
| 3×10¹⁹ | 19.6 | +374 | 2.74 | 0.00371 | 0.63 | 0.025 |
| 10²⁰ | 56.3 | +270 | 4.11 | 0.0114 | 0.68 | 0.038 |
| 3×10²⁰ | 143 | +177 | 4.45 | 0.0316 | 0.74 | 0.041 |
| 10²¹ | 311 | +85 | 2.23 | 0.0897 | 0.96 | 0.020 |

The power factor peaks, between those rows, at 4.58 μW/(cm K²), with 2.1×10²⁰ holes per cm³ and S = +206 μV/K. The coarser mesh gives 3.89. The figure of merit peaks, between those rows, at 0.0419, with 2.1×10²⁰ holes per cm³ and S = +206 μV/K. The coarser mesh gives 0.0356. The best row has zT = 4.45×10⁻⁴ W/(m K²) × 300 K / (0.0316 + 3.25) W/(m K) = 0.041.

With holes at 600 K, the tensors that AMSET returned give:

| Holes per cm³ | σ (S/cm) | S (μV/K) | S²σ (μW/(cm K²)) | κₑ (W/(m K)) | L (10⁻⁸ V²/K²) | zT |
| --- | --- | --- | --- | --- | --- | --- |
| 3×10¹⁷ | 0.0369 | +833 | 0.0256 | 1.74×10⁻⁵ | 0.79 | 7.8×10⁻⁴ |
| 10¹⁸ | 0.122 | +729 | 0.0647 | 5.51×10⁻⁵ | 0.75 | 0.0020 |
| 3×10¹⁸ | 0.358 | +636 | 0.145 | 1.62×10⁻⁴ | 0.76 | 0.0044 |
| 10¹⁹ | 1.15 | +534 | 0.328 | 5.29×10⁻⁴ | 0.77 | 0.0099 |
| 3×10¹⁹ | 3.27 | +441 | 0.637 | 0.00154 | 0.78 | 0.019 |
| 10²⁰ | 10.1 | +340 | 1.17 | 0.00496 | 0.82 | 0.035 |
| 3×10²⁰ | 27.8 | +248 | 1.70 | 0.0145 | 0.87 | 0.051 |
| 10²¹ | 77.1 | +151 | 1.76 | 0.0462 | 1.00 | 0.052 |

The power factor peaks, between those rows, at 1.85 μW/(cm K²), with 6.2×10²⁰ holes per cm³ and S = +188 μV/K. The coarser mesh gives 1.85. The figure of merit peaks, between those rows, at 0.0554, with 5.8×10²⁰ holes per cm³ and S = +194 μV/K. The coarser mesh gives 0.0554. The best row has zT = 1.76×10⁻⁴ W/(m K²) × 600 K / (0.0462 + 1.98) W/(m K) = 0.052.

With holes at 900 K, the tensors that AMSET returned give:

| Holes per cm³ | σ (S/cm) | S (μV/K) | S²σ (μW/(cm K²)) | κₑ (W/(m K)) | L (10⁻⁸ V²/K²) | zT |
| --- | --- | --- | --- | --- | --- | --- |
| 3×10¹⁷ | 0.0145 | +880 | 0.0112 | 1.24×10⁻⁵ | 0.95 | 6.4×10⁻⁴ |
| 10¹⁸ | 0.0481 | +777 | 0.0290 | 3.50×10⁻⁵ | 0.81 | 0.0017 |
| 3×10¹⁸ | 0.143 | +683 | 0.0666 | 1.02×10⁻⁴ | 0.80 | 0.0038 |
| 10¹⁹ | 0.467 | +580 | 0.157 | 3.35×10⁻⁴ | 0.80 | 0.0089 |
| 3×10¹⁹ | 1.36 | +486 | 0.321 | 9.80×10⁻⁴ | 0.80 | 0.018 |
| 10²⁰ | 4.31 | +384 | 0.637 | 0.00315 | 0.81 | 0.036 |
| 3×10²⁰ | 12.2 | +292 | 1.04 | 0.00916 | 0.84 | 0.059 |
| 10²¹ | 36.1 | +192 | 1.33 | 0.0292 | 0.90 | 0.074 |

The power factor is highest at an end of the range that counts, where it is 1.33 μW/(cm K²), with 1.0×10²¹ holes per cm³ and S = +192 μV/K. The coarser mesh gives 1.34. The figure of merit is highest at an end of the range that counts, where it is 0.0743, with 1.0×10²¹ holes per cm³ and S = +192 μV/K. The coarser mesh gives 0.0750. The best row has zT = 1.33×10⁻⁴ W/(m K²) × 900 K / (0.0292 + 1.58) W/(m K) = 0.074.

With electrons at 300 K, the tensors that AMSET returned give:

| Electrons per cm³ | σ (S/cm) | S (μV/K) | S²σ (μW/(cm K²)) | κₑ (W/(m K)) | L (10⁻⁸ V²/K²) | zT |
| --- | --- | --- | --- | --- | --- | --- |
| 3×10¹⁷ | 1.39 | −508 | 0.358 | 3.83×10⁻⁴ | 0.92 | 0.0033 |
| 10¹⁸ | 4.32 | −407 | 0.716 | 0.00122 | 0.94 | 0.0066 |
| 3×10¹⁸ | 11.7 | −316 | 1.17 | 0.00347 | 0.99 | 0.011 |
| 10¹⁹ | 32.4 | −220 | 1.57 | 0.0107 | 1.10 | 0.014 |
| 3×10¹⁹ | 72.7 | −143 | 1.48 | 0.0289 | 1.32 | 0.014 |
| 10²⁰ | 154 | −89 | 1.23 | 0.0787 | 1.71 | 0.011 |
| 3×10²⁰ | 307 | −67 | 1.38 | 0.154 | 1.68 | 0.012 |
| 10²¹ | 516 | −40 | 0.811 | 0.237 | 1.53 | 0.0070 |

The power factor peaks, between those rows, at 1.59 μW/(cm K²), with 1.3×10¹⁹ electrons per cm³ and S = −199 μV/K. The coarser mesh gives 1.53. The figure of merit peaks, between those rows, at 0.0146, with 1.3×10¹⁹ electrons per cm³ and S = −199 μV/K. The coarser mesh gives 0.0141. The best row has zT = 1.57×10⁻⁴ W/(m K²) × 300 K / (0.0107 + 3.25) W/(m K) = 0.014.

With electrons at 600 K, the tensors that AMSET returned give:

| Electrons per cm³ | σ (S/cm) | S (μV/K) | S²σ (μW/(cm K²)) | κₑ (W/(m K)) | L (10⁻⁸ V²/K²) | zT |
| --- | --- | --- | --- | --- | --- | --- |
| 3×10¹⁷ | 0.165 | −650 | 0.0697 | 1.38×10⁻⁴ | 1.39 | 0.0021 |
| 10¹⁸ | 0.542 | −547 | 0.162 | 4.53×10⁻⁴ | 1.39 | 0.0049 |
| 3×10¹⁸ | 1.58 | −455 | 0.327 | 0.00133 | 1.40 | 0.0099 |
| 10¹⁹ | 5.00 | −355 | 0.631 | 0.00428 | 1.42 | 0.019 |
| 3×10¹⁹ | 13.6 | −269 | 0.985 | 0.0120 | 1.47 | 0.030 |
| 10²⁰ | 36.8 | −186 | 1.27 | 0.0337 | 1.53 | 0.038 |
| 3×10²⁰ | 79.1 | −127 | 1.29 | 0.0723 | 1.52 | 0.038 |
| 10²¹ | 150 | −76 | 0.853 | 0.133 | 1.48 | 0.024 |

The power factor peaks, between those rows, at 1.33 μW/(cm K²), with 1.8×10²⁰ electrons per cm³ and S = −152 μV/K. The coarser mesh gives 1.36. The figure of merit peaks, between those rows, at 0.0392, with 1.7×10²⁰ electrons per cm³ and S = −155 μV/K. The coarser mesh gives 0.0403. The best row has zT = 1.27×10⁻⁴ W/(m K²) × 600 K / (0.0337 + 1.98) W/(m K) = 0.038.

With electrons at 900 K, the tensors that AMSET returned give:

| Electrons per cm³ | σ (S/cm) | S (μV/K) | S²σ (μW/(cm K²)) | κₑ (W/(m K)) | L (10⁻⁸ V²/K²) | zT |
| --- | --- | --- | --- | --- | --- | --- |
| 3×10¹⁷ | 0.0465 | −753 | 0.0264 | 5.46×10⁻⁵ | 1.31 | 0.0015 |
| 10¹⁸ | 0.154 | −650 | 0.0650 | 1.79×10⁻⁴ | 1.29 | 0.0037 |
| 3×10¹⁸ | 0.457 | −556 | 0.141 | 5.31×10⁻⁴ | 1.29 | 0.0081 |
| 10¹⁹ | 1.49 | −454 | 0.307 | 0.00173 | 1.29 | 0.017 |
| 3×10¹⁹ | 4.28 | −362 | 0.562 | 0.00499 | 1.30 | 0.032 |
| 10²⁰ | 12.9 | −266 | 0.916 | 0.0152 | 1.31 | 0.052 |
| 3×10²⁰ | 31.8 | −188 | 1.12 | 0.0384 | 1.34 | 0.063 |
| 10²¹ | 70.6 | −117 | 0.959 | 0.0898 | 1.41 | 0.052 |

The power factor peaks, between those rows, at 1.13 μW/(cm K²), with 3.6×10²⁰ electrons per cm³ and S = −176 μV/K. The coarser mesh gives 1.15. The figure of merit peaks, between those rows, at 0.0626, with 3.4×10²⁰ electrons per cm³ and S = −180 μV/K. The coarser mesh gives 0.0641. The best row has zT = 1.12×10⁻⁴ W/(m K²) × 900 K / (0.0384 + 1.58) W/(m K) = 0.063.

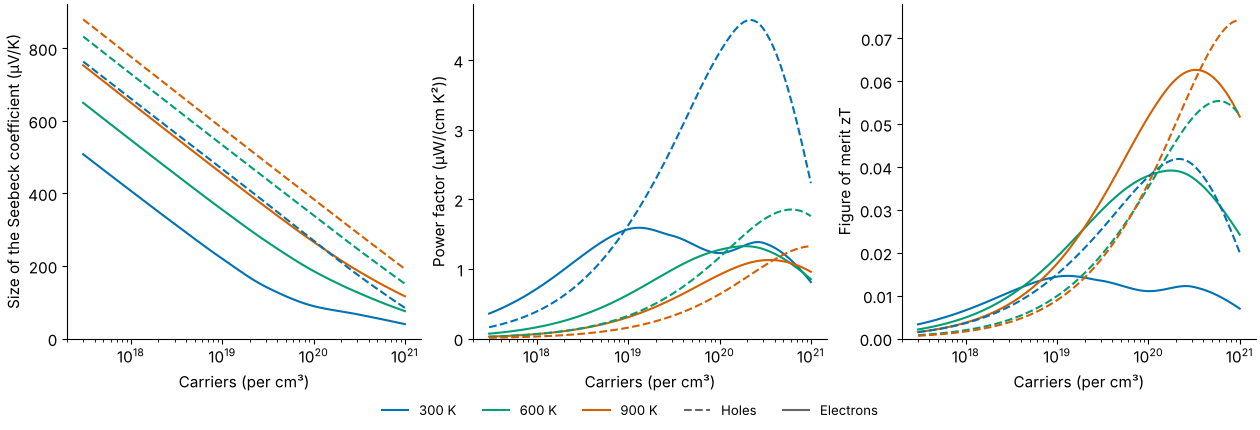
The Seebeck coefficient, power factor and figure of merit of SrLi2ThO4 (F1) against doping, for grains side by side, with calculated scattering rates. Each curve ends at 10²¹ per cm³, or sooner where the Fermi level lies too deep in the band for these sums. The free path is too short for the Boltzmann equation for holes at 600 and 900 K, and for electrons at 900 K.

### Limits

The error bar on a Seebeck coefficient from the bands alone is its largest change when a tenth of the k-points is left out of the fit. An error bar on a value with calculated scattering is its change on a coarser mesh. That covers the sampling alone, and not the functional or the model. The holes' coupling to polar phonons is α = 4.5, and AMSET's rates are only of the first order in it, so their mobility from the Boltzmann equation is rough. The electrons' coupling to polar phonons is α = 2.7, and AMSET's rates are only of the first order in it, so their mobility from the Boltzmann equation is rough. Along [2 −2 −1] and (0.36, −0.26, 0.90) the holes' mass is over 3, so their motion that way would be by hopping, and band transport's values along it aren't to be believed. At 600 and 900 K the holes' free path is no more than an atomic spacing, so the Boltzmann equation fails there, with all that rests on it. At 900 K the electrons' free path is no more than an atomic spacing, so the Boltzmann equation fails there, with all that rests on it. The error bar on zT also has that of the lattice's conductivity, 14% at 300 K and taken as the same share when hot, added in quadrature. A power factor is only as good as the mobility, whose limits it shares, and so is zT. The bands are taken as rigid, and as they are at 0 K. Whether the crystal can be doped so far, or survives these temperatures, isn't decided here.
